# Compression and biaxial strain: In4TeCl16, polymorph S8

The nominal charges in In4TeCl16 are In +3, Te +4 and Cl -1.

## Compression and biaxial strain of In4TeCl16, polymorph S8

The elastic constants hold for small strains. These calculations go further, to see how the crystal stiffens under pressure, which of its bonds give way, and what it would cost to hold it to a substrate. They also follow its gap.

### The set-up

The settings and the unstrained structure are those of the elastic constants: VASP with plane waves up to 600 eV and r²SCAN+rVV10, in a cell of 42 atoms with a 3×2×1 k-mesh. There is no spin polarisation or spin–orbit coupling. Normal stresses first have the finite basis's offset taken off, which the strained cells put at 0.039 GPa, with tension positive, times the unstrained volume over the cell's own. The unstrained cell keeps a stress of 0.002 0.000 -0.004 0.000 -0.001 0.000 GPa, with tension positive and in the order xx, yy, zz, yz, xz, xy. All pressures, stresses and energies here are counted from the unstrained cell's. A gap is the least over the k-mesh and the two k-points at which an earlier k-mesh had its band edges, so an edge that moved elsewhere, or to another k-point that was equivalent before the strain, would be missed. The k-points are in the calculated cell's reciprocal vectors. A relaxation starts from a guess in the open learned potential PET-OMat, as far as that stays near the start, and DFT takes it to forces under 10 meV/Å, or 20 after eight points. One that doesn't get there may end by repeating its best geometry. For each point the listings have VASP's last cycle, its energy in eV and its stress, and then the largest force. The stress is in kbar, in the order xx, yy, zz, xy, yz, zx, and is positive in compression, so a tenth of the mean of the first three is a pressure in GPa. The unstrained cell's last point was:

```
DAV:  14    -0.465399146735E+03   -0.84219E-08   -0.70078E-08   928   0.772E-03
   1 F= -.46539915E+03 E0= -.46539915E+03  d E =-.528599E-22
  in kB      -0.40864    -0.39209    -0.34672    -0.00000     0.00000     0.01167
```

The levels, in eV, are:

```
on the mesh  k = 0.0000 0.5000 0.0000  highest filled -0.0125  lowest empty 3.4037
on the mesh  k = 0.0000 0.0000 0.0000  highest filled -0.0296  lowest empty 3.3851
at an edge   k = 0.0000 0.5000 0.0000  highest filled -0.0123  lowest empty 3.4040
at an edge   k = 0.0000 0.0000 0.5000  highest filled -0.0188  lowest empty 3.3407
```

The gap is 3.3407 − (-0.0123) = 3.3530 eV.

### Under pressure

At each pressure the cell and the atoms relax to the least enthalpy, E + PV. The cell keeps its atoms and whatever symmetry it has, so a transition that needs a larger or less symmetric one would not show. Space groups are those found within 0.01 Å.

At a target of 0.50 GPa the points were:

```
point 1
DAV:  12    -0.465347115639E+03    0.63355E-06   -0.29190E-06  1272   0.296E-02
   1 F= -.46534712E+03 E0= -.46534712E+03  d E =-.260721E-12
  in kB       3.79073     3.60427     3.70382     0.00000     0.00000     0.03636
  largest force 12.5 meV/Å
point 2
DAV:  15    -0.465326533802E+03   -0.32144E-06   -0.24467E-06  1120   0.275E-02
   1 F= -.46532653E+03 E0= -.46532653E+03  d E =-.233677E-16
  in kB       4.70685     4.76062     4.80302     0.00000     0.00000     0.01002
  largest force 4.6 meV/Å
point 3
DAV:   8    -0.465327041677E+03   -0.13927E-05   -0.18433E-06  1288   0.316E-02
   1 F= -.46532704E+03 E0= -.46532704E+03  d E =-.708531E-13
  in kB       4.46946     4.53969     4.57127     0.00000     0.00000    -0.00016
  largest force 6.7 meV/Å
point 4
DAV:  19    -0.465258829072E+03   -0.19538E-05   -0.12990E-05  1480   0.375E-02
   1 F= -.46525883E+03 E0= -.46525883E+03  d E =-.143420E-12
  in kB       0.73874    -0.46869    -0.05237     0.00000    -0.00000     0.10383
  largest force 146.8 meV/Å
point 5
DAV:  17    -0.465328905424E+03    0.15569E-06   -0.16439E-06  1216   0.234E-02
   1 F= -.46532891E+03 E0= -.46532891E+03  d E =-.381188E-20
  in kB       4.22702     4.11918     4.16269     0.00000     0.00000     0.00870
  largest force 15.0 meV/Å
point 6
DAV:   7    -0.465330014025E+03    0.12712E-05   -0.10847E-05  1560   0.432E-02
   1 F= -.46533001E+03 E0= -.46533001E+03  d E =-.116959E-19
  in kB       4.15762     4.14035     4.18827     0.00000     0.00000     0.00503
  largest force 12.7 meV/Å
point 7
DAV:  16    -0.465305520043E+03   -0.79553E-06   -0.17559E-06  1288   0.231E-02
   1 F= -.46530552E+03 E0= -.46530552E+03  d E =-.160823E-17
  in kB       6.38929     6.94629     7.10681     0.00000     0.00000     0.07070
  largest force 98.2 meV/Å
point 8
DAV:  19    -0.465330119215E+03    0.37905E-06   -0.21423E-06  1120   0.281E-02
   1 F= -.46533012E+03 E0= -.46533012E+03  d E =-.144519E-18
  in kB       4.57983     4.67243     4.71859     0.00000     0.00000     0.00991
  largest force 11.6 meV/Å
point 9
DAV:   8    -0.465329505314E+03    0.19873E-05   -0.92744E-07  1120   0.164E-02
   1 F= -.46532951E+03 E0= -.46532951E+03  d E =-.279023E-18
  in kB       4.65795     4.75079     4.80844     0.00000     0.00000     0.01970
  largest force 7.8 meV/Å
point 10
DAV:  15    -0.465304476944E+03    0.15429E-06   -0.23462E-06  1232   0.208E-02
   1 F= -.46530448E+03 E0= -.46530448E+03  d E =-.372166E-14
  in kB       5.67235     6.07179     6.12354     0.00000     0.00000     0.04314
  largest force 101.7 meV/Å
point 11
DAV:  18    -0.465326932460E+03    0.19034E-05   -0.22730E-06  1120   0.217E-02
   1 F= -.46532693E+03 E0= -.46532693E+03  d E =-.117219E-17
  in kB       4.84933     4.91259     4.95596     0.00000     0.00000     0.02760
  largest force 13.5 meV/Å
point 12
DAV:  11    -0.465328898266E+03   -0.18529E-06   -0.22095E-06  1136   0.196E-02
   1 F= -.46532890E+03 E0= -.46532890E+03  d E =-.525189E-18
  in kB       4.62525     4.70882     4.76056     0.00000     0.00000     0.02200
  largest force 5.7 meV/Å
```

The last point's cell, positions and forces are:

```
  volume of cell :     1211.80
      direct lattice vectors                 reciprocal lattice vectors
     0.464724073 -0.000000000 -6.372246609     0.000050878  0.000000000 -0.156926814
    -0.000000000-10.934652658 -0.000000000    -0.028749954 -0.091452379 -0.002096717
   -17.390920941  5.467326329 -0.005638342    -0.057499908  0.000000000 -0.004193433

 POSITION                                       TOTAL-FORCE (eV/Angst)
 -----------------------------------------------------------------------------------
     -4.20324     -6.97482     -1.36792         0.001620     -0.000941      0.000122
     -3.95101     -5.33488     -4.54385         0.002081      0.001180      0.000165
    -12.72718      2.07326     -5.22795        -0.002011      0.001148      0.002155
    -12.72296     -1.50749     -5.00996        -0.001620     -0.000941     -0.000122
     -4.26648      0.16615     -1.31076         0.001436      0.000482     -0.000349
     -4.06824     -1.57039     -4.47880         0.000844     -0.000758     -0.000624
    -12.85795      3.89693     -1.89908        -0.000844     -0.000758      0.000624
    -12.65972     -5.30117     -5.06713        -0.001436      0.000482      0.000349
     -0.99050     -7.06219     -5.46057        -0.001872      0.002430      0.001091
    -15.70378      3.72954     -4.09337         0.001444     -0.002093     -0.000678
    -15.81583     -5.44354     -1.03388         0.001390     -0.000390      0.001445
     -1.34851     -8.81586     -2.15215        -0.001160      0.000410     -0.000717
    -10.09745     -5.32453     -0.70712         0.001987      0.001172      0.001683
     -9.94304      0.18225     -3.84043         0.002731      0.001433      0.001211
     -7.04143      2.07151     -2.65974        -0.002964      0.000087      0.000919
     -6.76118     -7.00099     -5.72057        -0.002375     -0.001079     -0.000878
     -4.19902     -3.39406     -1.14994         0.002011      0.001148     -0.002155
     -4.02196     -8.91796     -4.38534         0.001419     -0.000266     -0.001806
     -7.05637     -1.52618     -2.47653        -0.002040     -0.000535     -0.001422
     -6.80095     -3.44892     -5.86052        -0.003091      0.000517      0.001200
     -9.86983     -6.99350     -3.90135         0.002040     -0.000535      0.001422
    -10.12525      2.01841     -0.51737         0.003091      0.000517     -0.001200
    -12.90423     -3.45063     -1.99254        -0.001419     -0.000266      0.001806
    -12.97519      0.13245     -1.83404        -0.002081      0.001180     -0.000165
     -6.98315     -5.28508     -2.53745        -0.002731      0.001433     -0.001211
     -6.82874      0.14279     -5.67077        -0.001987      0.001172     -0.001683
    -10.16502     -1.53366     -0.65731         0.002375     -0.001079      0.000878
     -9.88477     -3.39582     -3.71814         0.002964      0.000087     -0.000919
     -1.22241     -1.73779     -2.28452        -0.001444     -0.002093      0.000678
     -1.11037      0.02378     -5.34400        -0.001390     -0.000390     -0.001445
    -15.57769     -3.34854     -4.22573         0.001160      0.000410      0.000717
    -15.93570     -1.59487     -0.91731         0.001872      0.002430     -0.001091
     -5.71686     -5.24560     -0.34515         0.002693     -0.000486      0.001831
     -5.49923     -7.05987     -3.53316         0.003925     -0.002606      0.003281
    -11.20934      0.22173     -6.03274        -0.002693     -0.000486     -0.001831
    -11.42696     -1.59254     -2.84472        -0.003925     -0.002606     -0.003281
     -5.54809      0.21608     -3.49286         0.001731     -0.001241      0.002637
     -5.76485     -1.59026     -0.30558         0.002075      0.001718      0.002365
    -11.16135     -7.05758     -6.07230        -0.002075      0.001718     -0.002365
    -11.37811     -5.25124     -2.88503        -0.001731     -0.001241     -0.002637
      0.00000     -8.64868     -0.00000         0.000000     -0.000349     -0.000000
      0.23236     -0.14677     -3.18612         0.000000     -0.000015      0.000000
 -----------------------------------------------------------------------------------
    total drift:                                0.000051     -0.003517     -0.000064
```

The levels, in eV, are:

```
on the mesh  k = 0.0000 0.5000 0.0000  highest filled 0.3304  lowest empty 3.6815
on the mesh  k = 0.0000 0.0000 0.0000  highest filled 0.3080  lowest empty 3.6610
at an edge   k = 0.0000 0.5000 0.0000  highest filled 0.3303  lowest empty 3.6815
at an edge   k = 0.0000 0.0000 0.5000  highest filled 0.3221  lowest empty 3.6293
```

The gap is 3.6293 − 0.3304 = 3.2989 eV.

At a target of 1.50 GPa the points were:

```
point 1
DAV:  10    -0.465025400675E+03    0.28163E-06   -0.18583E-06  1312   0.269E-02
   1 F= -.46502540E+03 E0= -.46502540E+03  d E =-.487415E-13
  in kB      12.83590    12.28920    12.39835     0.00000     0.00000     0.10091
  largest force 23.0 meV/Å
point 2
DAV:  15    -0.464921698968E+03   -0.65716E-06   -0.23974E-06  1120   0.337E-02
   1 F= -.46492170E+03 E0= -.46492170E+03  d E =-.495313E-13
  in kB      14.81817    14.84340    14.90804     0.00000     0.00000    -0.00601
  largest force 7.2 meV/Å
point 3
DAV:   9    -0.464932306681E+03    0.16364E-05   -0.13172E-05  1408   0.444E-02
   1 F= -.46493231E+03 E0= -.46493231E+03  d E =-.262427E-23
  in kB      14.52042    14.57960    14.63819     0.00000     0.00000     0.00546
  largest force 16.9 meV/Å
point 4
DAV:   8    -0.464927910605E+03   -0.12736E-05   -0.16471E-06  1120   0.199E-02
   1 F= -.46492791E+03 E0= -.46492791E+03  d E =-.150595E-20
  in kB      14.54248    14.57318    14.64261     0.00000     0.00000     0.00077
  largest force 4.4 meV/Å
```

The last point's cell, positions and forces are:

```
  volume of cell :     1144.99
      direct lattice vectors                 reciprocal lattice vectors
     0.455893869 -0.000000000 -6.287717045    -0.000041023  0.000000000 -0.159043210
    -0.000000000-10.757819320 -0.000000000    -0.029538178 -0.092955642 -0.002141679
   -16.927562134  5.378909660  0.004366237    -0.059076357  0.000000000 -0.004283359

 POSITION                                       TOTAL-FORCE (eV/Angst)
 -----------------------------------------------------------------------------------
     -4.02623     -6.88773     -1.32239        -0.001716      0.000502     -0.001731
     -3.77416     -5.20301     -4.44438        -0.001540     -0.000858     -0.001819
    -12.47089      2.03655     -5.13489         0.002047      0.000110     -0.003235
    -12.44543     -1.50882     -4.96096         0.001716      0.000502      0.001731
     -4.08962      0.19587     -1.28010        -0.002197     -0.001820     -0.000346
     -3.90834     -1.58905     -4.39325        -0.002268      0.002244     -0.000711
    -12.56332      3.78986     -1.89010         0.002268      0.002244      0.000711
    -12.38205     -5.18304     -5.00325         0.002197     -0.001820      0.000346
     -0.97230     -6.86395     -5.36463         0.001204     -0.000418     -0.001278
    -15.27113      3.56895     -4.05196        -0.000373     -0.000265      0.003526
    -15.38486     -5.38830     -0.97237        -0.001446      0.001032     -0.000989
     -1.31449     -8.65378     -2.16409         0.001143     -0.000432      0.001131
     -9.81354     -5.20497     -0.66984        -0.000999     -0.001346     -0.001201
     -9.66703      0.21769     -3.77559        -0.001820     -0.002298     -0.000070
     -6.86911      2.04066     -2.57910         0.002561      0.000137     -0.001387
     -6.58946     -6.91283     -5.64962         0.001939      0.001416      0.000270
     -4.00078     -3.34236     -1.14846        -0.002047      0.000110      0.003235
     -3.85584     -8.77112     -4.37055        -0.002093     -0.001126      0.000834
     -6.88033     -1.53655     -2.45584         0.001578      0.000438      0.000662
     -6.63496     -3.38944     -5.74238         0.002048     -0.000674     -0.001419
     -9.59134     -6.91546     -3.82751        -0.001578      0.000438     -0.000662
     -9.83671      1.98946     -0.54097        -0.002048     -0.000674      0.001419
    -12.61583     -3.39221     -1.91280         0.002093     -0.001126     -0.000834
    -12.69751      0.17590     -1.83898         0.001540     -0.000858      0.001819
     -6.80464     -5.16122     -2.50776         0.001820     -0.002298      0.000070
     -6.65813      0.17394     -5.61351         0.000999     -0.001346      0.001201
     -9.88220     -1.53392     -0.63373        -0.001939      0.001416     -0.000270
     -9.60256     -3.33825     -3.70425        -0.002561      0.000137      0.001387
     -1.20054     -1.80996     -2.23139         0.000373     -0.000265     -0.003526
     -1.08680     -0.00939     -5.31098         0.001446      0.001032      0.000989
    -15.15718     -3.27487     -4.11926        -0.001143     -0.000432     -0.001131
    -15.49937     -1.48505     -0.91872        -0.001204     -0.000418      0.001278
     -5.53374     -5.15775     -0.32494        -0.000700      0.001491      0.004112
     -5.32341     -6.93854     -3.47473        -0.001550      0.000999      0.002835
    -10.93793      0.22116     -5.95841         0.000700      0.001491     -0.004112
    -11.14825     -1.55963     -2.80862         0.001550      0.000999     -0.002835
     -5.37964      0.21187     -3.44673         0.000170      0.000575     -0.001767
     -5.58186     -1.56195     -0.29967         0.001233      0.000240     -0.001781
    -10.88981     -6.94086     -5.98368        -0.001233      0.000240      0.001781
    -11.09203     -5.16704     -2.83662        -0.000170      0.000575      0.001767
      0.00000     -8.46648     -0.00000         0.000000      0.001974      0.000000
      0.22795     -0.20327     -3.14386         0.000000     -0.001865      0.000000
 -----------------------------------------------------------------------------------
    total drift:                                0.000145      0.005043      0.000198
```

The levels, in eV, are:

```
on the mesh  k = 0.0000 0.5000 0.0000  highest filled 0.8524  lowest empty 4.0732
on the mesh  k = 0.0000 0.0000 0.0000  highest filled 0.8213  lowest empty 4.0507
at an edge   k = 0.0000 0.5000 0.0000  highest filled 0.8522  lowest empty 4.0731
at an edge   k = 0.0000 0.0000 0.5000  highest filled 0.8408  lowest empty 4.0300
```

The gap is 4.0300 − 0.8524 = 3.1776 eV.

At a target of 2.00 GPa the points were:

```
point 1
DAV:  33    -0.464787310532E+03   -0.47476E-06   -0.17996E-06  1120   0.332E-02
   1 F= -.46478731E+03 E0= -.46478731E+03  d E =-.455635E-18
  in kB      17.73774    17.03222    17.08199    -0.00000    -0.00000     0.12154
  largest force 27.1 meV/Å
point 2
DAV:  15    -0.464648016871E+03    0.75971E-06   -0.22921E-06  1120   0.302E-02
   1 F= -.46464802E+03 E0= -.46464802E+03  d E =-.199695E-13
  in kB      19.66371    19.70908    19.79507     0.00000    -0.00000     0.00691
  largest force 6.5 meV/Å
point 3
DAV:  10    -0.464659065630E+03   -0.97418E-07   -0.25469E-06  1120   0.269E-02
   1 F= -.46465907E+03 E0= -.46465907E+03  d E =-.274712E-12
  in kB      19.43196    19.46173    19.50861     0.00000    -0.00000     0.01153
  largest force 6.9 meV/Å
```

The last point's cell, positions and forces are:

```
  volume of cell :     1120.29
      direct lattice vectors                 reciprocal lattice vectors
     0.456211787  0.000000000 -6.253644131    -0.000160765  0.000000000 -0.159918493
    -0.000000016-10.682665424 -0.000000001    -0.029816096 -0.093609596 -0.002175124
   -16.770695764  5.341332737  0.016859451    -0.059632192  0.000000000 -0.004350249

 POSITION                                       TOTAL-FORCE (eV/Angst)
 -----------------------------------------------------------------------------------
     -3.96739     -6.85098     -1.29597        -0.001320     -0.000671      0.002038
     -3.71240     -5.14804     -4.39524        -0.000157     -0.001035      0.000340
    -12.38235      2.01932     -5.10056         0.001458      0.000293      0.001146
    -12.34710     -1.50964     -4.94081         0.001320     -0.000671     -0.002038
     -4.02875      0.20583     -1.26398        -0.000207     -0.000288     -0.002755
     -3.85150     -1.59183     -4.35399        -0.002638      0.000319     -0.001749
    -12.46298      3.74950     -1.88279         0.002638      0.000319      0.001749
    -12.28573     -5.13550     -4.97281         0.000207     -0.000288      0.002755
     -0.95777     -6.77889     -5.32334        -0.002699     -0.006295     -0.000306
    -15.12563      3.49927     -4.02389         0.003342     -0.000385      0.002547
    -15.24225     -5.36547     -0.93846         0.000606     -0.003111     -0.000051
     -1.29980     -8.58605     -2.16837        -0.001704     -0.004396      0.000565
     -9.71546     -5.15533     -0.65143         0.000062      0.002539      0.003958
     -9.57062      0.23065     -3.74912         0.000847      0.000722     -0.001631
     -6.80980      2.02736     -2.54157        -0.001458     -0.000075      0.000691
     -6.53068     -6.87336     -5.61316        -0.001855      0.001859      0.001673
     -3.93214     -3.32201     -1.13623        -0.001458      0.000293     -0.001146
     -3.79887     -8.70762     -4.35824        -0.000977      0.001819     -0.000569
     -6.81958     -1.53985     -2.44229        -0.001503      0.000051     -0.002664
     -6.57578     -3.36310     -5.68792        -0.002022      0.000905     -0.001197
     -9.49491     -6.88118     -3.79450         0.001503      0.000051      0.002664
     -9.73871      1.97823     -0.54886         0.002022      0.000905      0.001197
    -12.51561     -3.36629     -1.87855         0.000977      0.001819      0.000569
    -12.60209      0.19329     -1.84155         0.000157     -0.001035     -0.000340
     -6.74387     -5.11068     -2.48766        -0.000847      0.000722      0.001631
     -6.59902      0.18600     -5.58536        -0.000062      0.002539     -0.003958
     -9.78380     -1.53202     -0.62363         0.001855      0.001859     -0.001673
     -9.50468     -3.31397     -3.69522         0.001458     -0.000075     -0.000691
     -1.18886     -1.84207     -2.21289        -0.003342     -0.000385     -0.002547
     -1.07224     -0.02413     -5.29832        -0.000606     -0.003111      0.000051
    -15.01469     -3.24472     -4.06841         0.001704     -0.004396     -0.000565
    -15.35671     -1.43755     -0.91345         0.002699     -0.006295      0.000306
     -5.47239     -5.12100     -0.30806        -0.001887      0.002257      0.004533
     -5.26255     -6.88648     -3.44373        -0.003298      0.002466      0.003899
    -10.84210      0.22033     -5.92873         0.001887      0.002257     -0.004533
    -11.05193     -1.54515     -2.79305         0.003298      0.002466     -0.003899
     -5.32231      0.21078     -3.42338        -0.002732      0.002616     -0.005502
     -5.52005     -1.54940     -0.29189        -0.002734      0.001201     -0.005624
    -10.79444     -6.89073     -5.94489         0.002734      0.001201      0.005624
    -10.99218     -5.13055     -2.81340         0.002732      0.002616      0.005502
     -0.00000     -8.38878     -0.00000        -0.000000     -0.001317     -0.000000
      0.22811     -0.22762     -3.12682        -0.000000     -0.000268     -0.000000
 -----------------------------------------------------------------------------------
    total drift:                                0.000004      0.033619     -0.000046
```

The levels, in eV, are:

```
on the mesh  k = 0.0000 0.5000 0.0000  highest filled 1.0629  lowest empty 4.2256
on the mesh  k = 0.0000 0.0000 0.0000  highest filled 1.0284  lowest empty 4.2026
at an edge   k = 0.0000 0.5000 0.0000  highest filled 1.0630  lowest empty 4.2258
at an edge   k = 0.0000 0.0000 0.5000  highest filled 1.0504  lowest empty 4.1847
```

The gap is 4.1847 − 1.0630 = 3.1217 eV.

Together, the points are:

| pressure (GPa) | volume (Å³/atom) | energy (meV/atom) | a, b, c (Å) | space group | gap (eV) | In–Cl (Å) | Te–Cl (Å) |
| --- | --- | --- | --- | --- | --- | --- | --- |
| 0.000 | 30.008 | 0.00 | 35.5337, 11.0448, 6.4399 | C2 | 3.353 | 2.5306 | 2.4437 |
| 0.510 | 28.852 | 1.67 | 34.7818, 10.9347, 6.3892 | C2 | 3.299 | 2.5245 | 2.4418 |
| 1.501 | 27.262 | 11.22 | 33.8551, 10.7578, 6.3042 | C2 | 3.178 | 2.5149 | 2.4383 |
| 1.990 | 26.674 | 17.62 | 33.5414, 10.6827, 6.2703 | C2 | 3.122 | 2.5106 | 2.4363 |

By 1.99 GPa the crystal's lengths have changed by -3.85% on average, and its mean bond lengths by -0.79% for In–Cl and -0.30% for Te–Cl. The columns of bonds follow the same pairs of atoms at every pressure, those that at rest are within 1.2 times an atom's nearest distance and under 1 Å longer than the sum of the covalent radii, or else under 1.1 times that sum, counting only a cation's distances to anions. No kind of bond shortens nearly as much as the cell, so the volume is lost largely by bending or from the spaces between the polyhedra.

The Birch–Murnaghan equation of third order is P = (3K/2)(x⁷ − x⁵)[1 + (3/4)(K′ − 4)(x² − 1)], with x = (V₀/V)^(1/3). With V₀ held at 30.008 Å³/atom, a fit to 4 points gives K = 11.3 ± 0.1 GPa and K′ = 7.01 ± 0.28, where the error bars are the standard errors of the fit. It returns the pressures 0.000 0.507 1.504 1.988 GPa, and misses none by more than 0.004. A single crystal under pressure has the same stress everywhere, so K should equal Reuss's bound from the elastic tensor, which is 10.8 GPa.

The parabola through the three points nearest to zero pressure gives the gap a slope of -100.6 ± 11.0 meV/GPa. Against the logarithm of the volume the slope, which is the gap's deformation potential, is +1.07 ± 0.06 eV. The error bar is the largest change as further points join the fit.

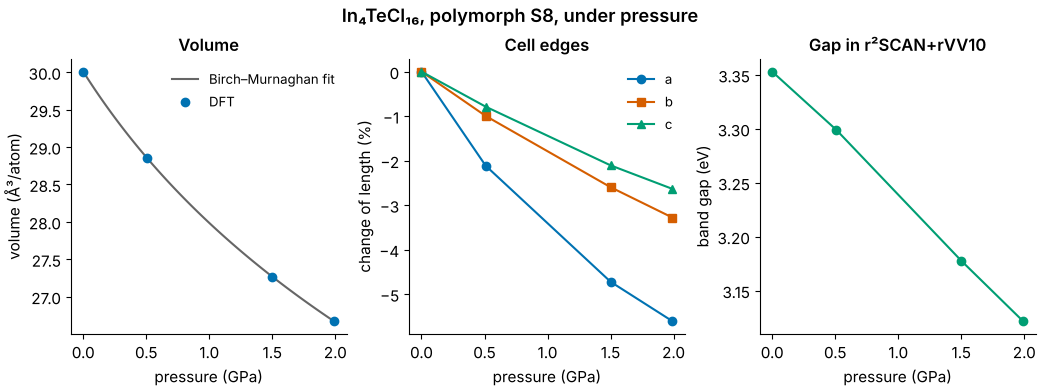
The volume of polymorph S8 against pressure (left), and the change in its cell's edges (middle) and its gap in DFT (right). That is the conventional C2 cell of these runs, whose a, b and c at rest are 35.53, 11.04 and 6.44 Å. At 1.99 GPa the volume is 11.1% smaller than at rest.

### As a strained film

The (1 0 0) planes are the lattice's most widely spaced, with the normal (1.00, 0.00, 0.07), and are the one orientation tried for a film. That plane is stretched or squeezed equally in all directions, as a substrate would hold it, with a positive misfit for a stretch, while the atoms, the thickness and the tilt of the cell's third axis relax. The cell is bulk crystal, with no surface or interface.

At a misfit of -2.0% the points were:

```
point 1
DAV:  26    -0.465259392406E+03    0.53548E-06   -0.46797E-06  1392   0.229E-02
   1 F= -.46525939E+03 E0= -.46525939E+03  d E =-.366765E-16
  in kB      -2.08977     7.66227     8.16149     0.00000     0.00000    -0.76166
  largest force 16.1 meV/Å
point 2
DAV:  16    -0.465261444609E+03   -0.15188E-05   -0.38585E-06  1392   0.386E-02
   1 F= -.46526144E+03 E0= -.46526144E+03  d E =-.958957E-14
  in kB       0.29895     8.72651     9.18108    -0.00000     0.00000    -0.61728
  largest force 17.3 meV/Å
point 3
DAV:  10    -0.465261812118E+03   -0.55399E-07   -0.46563E-06  1408   0.320E-02
   1 F= -.46526181E+03 E0= -.46526181E+03  d E =-.217776E-23
  in kB      -0.23277     8.50145     8.97979    -0.00000     0.00000    -0.67131
  largest force 9.2 meV/Å
point 4
DAV:  11    -0.465261556032E+03   -0.35645E-06   -0.13985E-06  1120   0.163E-02
   1 F= -.46526156E+03 E0= -.46526156E+03  d E =-.205504E-19
  in kB      -0.66279     8.17341     8.66337     0.00000     0.00000    -0.67793
  largest force 10.9 meV/Å
point 5
DAV:  10    -0.465261821354E+03   -0.53614E-06   -0.19036E-05  2072   0.384E-02
   1 F= -.46526182E+03 E0= -.46526182E+03  d E =-.380242E-17
  in kB      -0.31219     8.43209     8.91125    -0.00000     0.00000    -0.65621
  largest force 4.7 meV/Å
point 6
DAV:   7    -0.465261822058E+03    0.11437E-05   -0.98731E-06  1392   0.341E-02
   1 F= -.46526182E+03 E0= -.46526182E+03  d E =-.144468E-16
  in kB      -0.47055     8.29008     8.76733    -0.00000     0.00000    -0.66915
  largest force 10.1 meV/Å
point 7
DAV:   9    -0.465261724628E+03   -0.91044E-06   -0.20993E-05  1576   0.378E-02
   1 F= -.46526172E+03 E0= -.46526172E+03  d E =-.600031E-16
  in kB      -0.32035     8.38726     8.85468    -0.00000     0.00000    -0.65907
  largest force 7.2 meV/Å
```

The last point's cell, positions and forces are:

```
  volume of cell :     1220.61
      direct lattice vectors                 reciprocal lattice vectors
     0.460875800 -0.000000000 -6.294270918     0.000485104  0.000000000 -0.158839116
    -0.000000000-10.823880200 -0.000000000    -0.027907517 -0.092388310 -0.002043430
   -17.912314451  5.411940100 -0.054705237    -0.055815033  0.000000000 -0.004086859

 POSITION                                       TOTAL-FORCE (eV/Angst)
 -----------------------------------------------------------------------------------
     -4.39262     -6.93817     -1.34290         0.005786      0.003153     -0.001690
     -4.14647     -5.26808     -4.48690         0.005096     -0.002682     -0.001151
    -13.06207      2.03213     -5.15699        -0.005634     -0.000912     -0.003443
    -13.05882     -1.52623     -5.00608        -0.005786      0.003153      0.001690
     -4.42258      0.16087     -1.32118         0.006126     -0.000558     -0.000400
     -4.21640     -1.55730     -4.45834         0.004373      0.000674      0.000064
    -13.23504      3.85464     -1.89064        -0.004373      0.000674     -0.000064
    -13.02886     -5.25107     -5.02780        -0.006126     -0.000558      0.000400
     -1.00473     -6.93121     -5.39016        -0.001446     -0.001859     -0.001757
    -16.21733      3.68628     -4.09892         0.000638      0.001789      0.000570
    -16.31197     -5.36555     -1.06104         0.000877      0.001197     -0.000629
     -1.37547     -8.69833     -2.13633        -0.001372     -0.000777      0.000591
    -10.42887     -5.25770     -0.69940         0.002556     -0.001691     -0.000928
    -10.24265      0.17045     -3.82398         0.002280      0.000727     -0.000255
     -7.24277      2.02894     -2.63416        -0.002324     -0.000878     -0.000249
     -6.98632     -6.94653     -5.66836        -0.002148     -0.000476     -0.000055
     -4.38937     -3.37981     -1.19199         0.005634     -0.000912      0.003443
     -4.18778     -8.82205     -4.36516         0.005668      0.000449      0.002789
     -7.25088     -1.53376     -2.49850        -0.002221      0.001016      0.001042
     -7.00714     -3.40942     -5.78971        -0.001876      0.000856     -0.000258
    -10.20056     -6.94570     -3.85048         0.002221      0.001016     -0.001042
    -10.44430      2.00252     -0.55927         0.001876      0.000856      0.000258
    -13.26366     -3.41011     -1.98382        -0.005668      0.000449     -0.002789
    -13.30497      0.14386     -1.86208        -0.005096     -0.002682      0.001151
     -7.20879     -5.24149     -2.52499        -0.002280      0.000727      0.000255
     -7.02257      0.15424     -5.64958        -0.002556     -0.001691      0.000928
    -10.46512     -1.53459     -0.68061         0.002148     -0.000476      0.000055
    -10.20866     -3.38300     -3.71482         0.002324     -0.000878      0.000249
     -1.23411     -1.72566     -2.25006        -0.000638      0.001789     -0.000570
     -1.13947      0.04639     -5.28793        -0.000877      0.001197      0.000629
    -16.07597     -3.28639     -4.21264         0.001372     -0.000777     -0.000591
    -16.44671     -1.51927     -0.95881         0.001446     -0.001859      0.001757
     -5.91881     -5.20231     -0.35369         0.001397     -0.000175      0.003522
     -5.69578     -6.99943     -3.50099         0.000849     -0.000123      0.003279
    -11.53263      0.20963     -5.99528        -0.001397     -0.000175     -0.003522
    -11.75565     -1.58749     -2.84799        -0.000849     -0.000123     -0.003279
     -5.72363      0.20699     -3.48540         0.005445     -0.000132     -0.001792
     -5.94855     -1.58202     -0.33868         0.007068     -0.000146     -0.001434
    -11.50289     -6.99396     -6.01030        -0.007068     -0.000146      0.001434
    -11.72781     -5.20495     -2.86358        -0.005445     -0.000132      0.001792
      0.00000     -8.51406     -0.00000         0.000000     -0.000019     -0.000000
      0.23044     -0.13927     -3.14714         0.000000      0.001112      0.000000
 -----------------------------------------------------------------------------------
    total drift:                                0.000009     -0.000332      0.000010
```

The levels, in eV, are:

```
on the mesh  k = 0.0000 0.5000 0.0000  highest filled 0.2643  lowest empty 3.6785
on the mesh  k = 0.0000 0.0000 0.0000  highest filled 0.2447  lowest empty 3.6524
at an edge   k = 0.0000 0.5000 0.0000  highest filled 0.2643  lowest empty 3.6786
at an edge   k = 0.0000 0.0000 0.5000  highest filled 0.2549  lowest empty 3.6263
```

The gap is 3.6263 − 0.2643 = 3.3620 eV.

At a misfit of +2.0% the points were:

```
point 1
DAV:  32    -0.465269341932E+03    0.90573E-06   -0.16793E-06  1336   0.249E-02
   1 F= -.46526934E+03 E0= -.46526934E+03  d E =-.850315E-18
  in kB       0.54313    -7.88078    -8.09589     0.00000    -0.00000     0.64563
  largest force 10.6 meV/Å
point 2
DAV:  16    -0.465272124973E+03   -0.11673E-05   -0.16297E-06  1152   0.244E-02
   1 F= -.46527212E+03 E0= -.46527212E+03  d E =-.878616E-13
  in kB      -0.33980    -7.97281    -8.35130     0.00000    -0.00000     0.60337
  largest force 5.7 meV/Å
point 3
DAV:  17    -0.465271902514E+03   -0.16331E-07   -0.22219E-06  1120   0.276E-02
   1 F= -.46527190E+03 E0= -.46527190E+03  d E =-.510047E-13
  in kB      -0.52131    -7.94860    -8.35351     0.00000    -0.00000     0.59491
  largest force 5.8 meV/Å
```

The last point's cell, positions and forces are:

```
  volume of cell :     1303.17
      direct lattice vectors                 reciprocal lattice vectors
     0.487171088 -0.000000000 -6.550629496    -0.000310323  0.000000000 -0.152680163
     0.000000000-11.265671200 -0.000000000    -0.028314566 -0.088765239 -0.002105758
   -17.661424954  5.632835600  0.035896895    -0.056629133 -0.000000000 -0.004211515

 POSITION                                       TOTAL-FORCE (eV/Angst)
 -----------------------------------------------------------------------------------
     -4.32790     -7.13230     -1.43638         0.000689      0.001498     -0.000464
     -4.06934     -5.56310     -4.71074         0.000880     -0.000453     -0.000403
    -12.82811      2.13456     -5.38972        -0.000884     -0.000703     -0.001580
    -12.84635     -1.49946     -5.07835        -0.000689      0.001498      0.000464
     -4.38823      0.11088     -1.36877         0.000172     -0.000418     -0.000259
     -4.17282     -1.55596     -4.63511        -0.000495     -0.000493     -0.000471
    -13.00143      4.07688     -1.87963         0.000495     -0.000493      0.000471
    -12.78602     -5.52195     -5.14596        -0.000172     -0.000418      0.000259
     -0.98186     -7.40712     -5.64225         0.001748      0.003112     -0.000016
    -15.95101      3.99172     -4.13796        -0.002485     -0.001677     -0.000341
    -16.06330     -5.56050     -1.08175        -0.001855      0.000227      0.000239
     -1.36511     -9.11507     -2.14983         0.001802      0.001794     -0.000184
    -10.26508     -5.54114     -0.72604        -0.000220     -0.000701     -0.000826
    -10.08916      0.12188     -3.93908        -0.000639      0.000040      0.000151
     -7.12884      2.12866     -2.79773         0.000420      0.000478     -0.000827
     -6.84817     -7.16197     -5.84559         0.000159     -0.000634     -0.000011
     -4.34615     -3.49828     -1.12501         0.000884     -0.000703      0.001580
     -4.13223     -9.18905     -4.42981        -0.000239     -0.000266      0.000359
     -7.15175     -1.51173     -2.50918         0.000288     -0.000722      0.000458
     -6.88229     -3.55375     -6.08709         0.000495     -0.001201     -0.000477
    -10.02251     -7.14457     -4.00556        -0.000288     -0.000722     -0.000458
    -10.29196      2.07909     -0.42765        -0.000495     -0.001201      0.000477
    -13.04203     -3.55621     -2.08492         0.000239     -0.000266     -0.000359
    -13.10492      0.06974     -1.80400        -0.000880     -0.000453      0.000403
     -7.08510     -5.51095     -2.57566         0.000639      0.000040     -0.000151
     -6.90917      0.09170     -5.78870         0.000220     -0.000701      0.000826
    -10.32609     -1.52913     -0.66914        -0.000159     -0.000634      0.000011
    -10.04541     -3.50417     -3.71700        -0.000420      0.000478      0.000827
     -1.22324     -1.64111     -2.37678         0.002485     -0.001677      0.000341
     -1.11095      0.07233     -5.43298         0.001855      0.000227     -0.000239
    -15.80915     -3.48223     -4.36490        -0.001802      0.001794      0.000184
    -16.19239     -1.77428     -0.87248        -0.001748      0.003112      0.000016
     -5.84018     -5.40730     -0.35686         0.005615      0.000476     -0.001379
     -5.60372     -7.28078     -3.63029         0.004759     -0.000493     -0.002518
    -11.33407      0.22553     -6.15788        -0.005615      0.000476      0.001379
    -11.57053     -1.64794     -2.88445        -0.004759     -0.000493      0.002518
     -5.64479      0.22195     -3.58215        -0.000092      0.000239      0.002282
     -5.88466     -1.64098     -0.30723         0.000632     -0.001751      0.003243
    -11.28959     -7.27382     -6.20751        -0.000632     -0.001751     -0.003243
    -11.52946     -5.41088     -2.93258         0.000092      0.000239     -0.002282
      0.00000     -8.98313     -0.00000         0.000000      0.000910      0.000000
      0.24359     -0.05988     -3.27531        -0.000000      0.002388      0.000000
 -----------------------------------------------------------------------------------
    total drift:                               -0.000168     -0.003297      0.000144
```

The levels, in eV, are:

```
on the mesh  k = 0.0000 0.5000 0.0000  highest filled -0.2904  lowest empty 3.1354
on the mesh  k = 0.0000 0.0000 0.0000  highest filled -0.3051  lowest empty 3.0748
at an edge   k = 0.0000 0.5000 0.0000  highest filled -0.2904  lowest empty 3.1354
at an edge   k = 0.0000 0.0000 0.5000  highest filled -0.2945  lowest empty 3.0149
```

The gap is 3.0149 − (-0.2904) = 3.3053 eV.

The stress that the unstrained cell keeps does work on any strain, which would favour one sign. So the strain energy is the energy less V₀ σ₀:ε, where ε is the whole strain of the relaxed cell. Together, the points are:

| misfit (%) | energy (meV/atom) | strain energy (meV/atom) | from the elastic tensor (meV/atom) | mean tension in the plane (GPa) | strain along the normal (%) | space group | gap (eV) |
| --- | --- | --- | --- | --- | --- | --- | --- |
| -2.0 | 3.27 | 3.26 | 3.18 | -0.903 | 0.84 | C2 | 3.362 |
| 0.0 | 0.00 | 0.00 | 0.00 | 0.000 | 0.00 | C2 | 3.353 |
| 2.0 | 3.03 | 3.05 | 3.18 | 0.782 | -0.62 | C2 | 3.305 |

The elastic tensor gives this plane a biaxial modulus M of 42.4 GPa, an energy of M e² per volume, and a strain along the normal of -0.40 e. The strain energies depart from that as the response stops being linear.

A strain can split a band edge or change which band it is, so the gap's slope is given for each side, from the unstrained point and the nearest other. For each 1% by which the misfit rises it is -4 meV when squeezed and -24 meV when stretched.

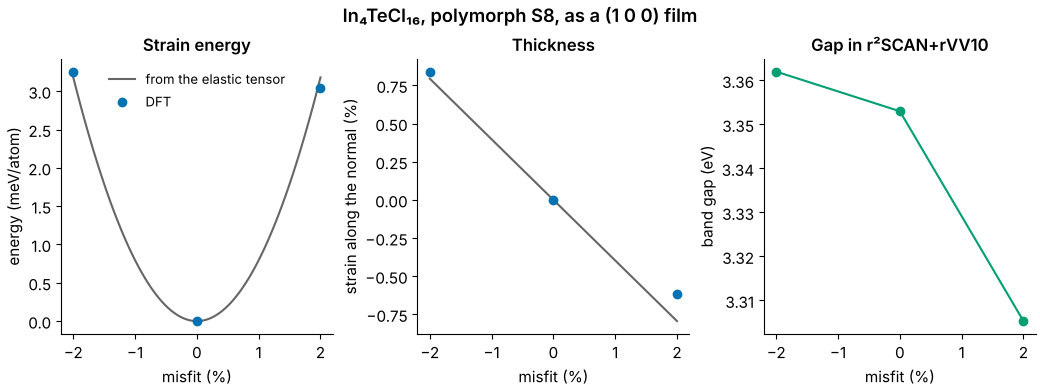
The strain energy of polymorph S8 when its (1 0 0) plane is stretched or squeezed equally in all directions (left), and its strain along the normal (middle) and its gap in DFT (right). The grey lines are what the elastic tensor predicts.

### How far to trust it

The error bars are those of the fits, and leave out the functional's error and the effect of temperature. These runs follow this polymorph alone, in its own cell and symmetry, so they would miss most transitions. These gaps are those of r²SCAN+rVV10, which are usually too small, so their changes mean more than their sizes.

Further known sources of error: the form of the fit or interpolation.
